# The orderings of Ca3Cr2Ga2O3F18 on framework F2

The nominal charges in Ca3Cr2Ga2O3F18 are Ca +2, Cr +6, Ga +3, O -2 and F -1. This lists ways in which its elements can be arranged on one framework, each relaxed, atoms and cell together. These energies come from a learned interatomic potential, not from DFT, and are for static structures at zero pressure.

Framework F2 was taken from state S8. In its cell of 56 atoms, Cr and Ga share sites, which gives 70 arrangements. With the shared sites taken as alike it has space group P1, and 1 symmetry operations map the cell on itself. Symmetry leaves 70 distinct ones, and all were relaxed.

The mean cell, in Å and degrees: a 7.330, b 9.034, c 12.746, α 70.6, β 80.5, γ 87.0
Its other atoms, in fractional coordinates:
Ca 0.951 0.763 0.738
Ca 0.290 0.036 0.780
Ca 0.375 0.386 0.507
Ca 0.451 0.762 0.237
Ca 0.792 0.037 0.279
Ca 0.875 0.387 0.007
O 0.438 0.704 0.858
O 0.391 0.586 0.848
O 0.855 0.260 0.738
O 0.909 0.603 0.336
O 0.962 0.480 0.325
O 0.361 0.258 0.241
F 0.132 0.092 0.926
F 0.083 0.828 0.874
F 0.223 0.300 0.703
F 0.512 0.842 0.596
F 0.203 0.662 0.631
F 0.060 0.447 0.549
F 0.806 0.652 0.916
F 0.129 0.990 0.645
F 0.840 0.577 0.683
F 0.763 0.927 0.955
F 0.707 0.926 0.720
F 0.485 0.144 0.612
F 0.894 0.894 0.540
F 0.527 0.555 0.559
F 0.510 0.108 0.851
F 0.865 0.166 0.540
F 0.734 0.231 0.946
F 0.039 0.457 0.828
F 0.633 0.093 0.424
F 0.592 0.824 0.375
F 0.723 0.301 0.202
F 0.008 0.842 0.096
F 0.703 0.662 0.131
F 0.557 0.446 0.050
F 0.309 0.653 0.416
F 0.627 0.991 0.145
F 0.341 0.576 0.182
F 0.269 0.927 0.453
F 0.199 0.920 0.223
F 0.983 0.144 0.112
F 0.392 0.893 0.043
F 0.027 0.557 0.057
F 0.014 0.109 0.349
F 0.362 0.164 0.043
F 0.238 0.229 0.446
F 0.538 0.455 0.328
The shared sites:
1 0.409 0.744 0.509
2 0.673 0.015 0.572
3 0.578 0.064 0.990
4 0.022 0.437 0.691
5 0.904 0.744 0.009
6 0.170 0.013 0.073
7 0.081 0.062 0.490
8 0.516 0.430 0.193

Each line gives the elements on the shared sites in that order, the space group before relaxing if it isn't P1, the number of arrangements that symmetry makes the same as this one, the relaxed volume in Å³/atom, and the energy in meV per atom above the lowest state of Ca3Cr2Ga2O3F18 that the search found. 

Ga Cr Ga Cr Ga Cr Cr Ga, ×1, 14.02, +56.3
Cr Ga Cr Cr Cr Ga Ga Ga, ×1, 14.03, +53.2
Ga Ga Cr Cr Ga Cr Ga Cr, ×1, 13.87, +4.2
Cr Ga Ga Cr Ga Cr Ga Cr, ×1, 13.87, +2.3
Ga Ga Cr Cr Ga Ga Cr Cr, ×1, 13.88, +3.6
Cr Ga Ga Cr Ga Ga Cr Cr, ×1, 13.85, +2.0
Ga Ga Ga Cr Cr Cr Cr Ga, ×1, 14.02, +54.5
Cr Cr Cr Cr Ga Ga Ga Ga, ×1, 14.03, +54.6
Cr Ga Ga Ga Ga Cr Cr Cr, ×1, 14.03, +55.1
Ga Cr Cr Ga Cr Ga Ga Cr, ×1, 14.02, +54.9
Cr Cr Cr Ga Ga Cr Ga Ga, ×1, 14.16, +107.5
Cr Ga Cr Ga Cr Ga Cr Ga, ×1, 14.16, +105.4
Cr Cr Ga Ga Cr Ga Ga Cr, ×1, 14.02, +53.6
Ga Ga Cr Ga Ga Cr Cr Cr, ×1, 14.02, +56.5
Cr Cr Cr Ga Ga Ga Cr Ga, ×1, 14.15, +107.1
Cr Ga Cr Ga Cr Cr Ga Ga, ×1, 14.16, +106.0
Cr Cr Ga Ga Cr Ga Cr Ga, ×1, 14.16, +106.0
Ga Cr Ga Ga Ga Cr Cr Cr, ×1, 14.02, +56.7
Cr Ga Cr Ga Cr Ga Ga Cr, ×1, 14.03, +53.5
Ga Cr Cr Ga Cr Ga Cr Ga, ×1, 14.15, +107.1
Cr Cr Ga Ga Cr Cr Ga Ga, ×1, 14.19, +105.9
Ga Ga Ga Ga Cr Cr Cr Cr, ×1, 14.03, +54.8
Cr Cr Cr Ga Ga Ga Ga Cr, ×1, 14.02, +55.0
Ga Cr Cr Ga Cr Cr Ga Ga, ×1, 14.17, +107.3
Ga Ga Ga Cr Cr Ga Cr Cr, ×1, 13.86, +2.1
Cr Ga Ga Cr Ga Cr Cr Ga, ×1, 14.01, +54.3
Ga Cr Cr Cr Cr Ga Ga Ga, ×1, 14.04, +54.8
Cr Cr Ga Cr Cr Ga Ga Ga, ×1, 14.03, +53.2
Ga Ga Cr Cr Ga Cr Cr Ga, ×1, 14.02, +56.0
Ga Cr Ga Cr Ga Cr Ga Cr, ×1, 13.87, +4.0
Ga Ga Ga Cr Cr Cr Ga Cr, ×1, 13.87, +2.3
Ga Cr Ga Cr Ga Ga Cr Cr, ×1, 13.86, +4.0
Ga Cr Cr Ga Ga Ga Cr Cr, ×1, 14.02, +56.5
Cr Ga Ga Ga Cr Cr Ga Cr, ×1, 14.03, +53.6
Ga Cr Ga Ga Cr Cr Cr Ga, ×1, 14.15, +107.4
Ga Ga Cr Ga Cr Cr Ga Cr, ×1, 14.02, +55.2
Cr Cr Ga Ga Ga Ga Cr Cr, ×1, 14.02, +55.4
Ga Cr Cr Ga Ga Cr Ga Cr, ×1, 14.02, +56.7
Cr Ga Ga Ga Cr Ga Cr Cr, ×1, 14.03, +53.5
Cr Cr Cr Ga Cr Ga Ga Ga, ×1, 14.16, +105.7
Cr Ga Cr Ga Ga Cr Cr Ga, ×1, 14.15, +107.1
Ga Ga Cr Ga Cr Ga Cr Cr, ×1, 14.02, +54.7
Cr Cr Ga Ga Ga Cr Ga Cr, ×1, 14.03, +55.3
Cr Ga Cr Cr Ga Ga Cr Ga, ×1, 14.03, +54.2
Ga Cr Ga Cr Cr Cr Ga Ga, ×1, 14.03, +54.9
Cr Cr Ga Cr Ga Ga Ga Cr, ×1, 13.87, +2.3
Ga Cr Cr Cr Ga Ga Ga Cr, ×1, 13.88, +3.9
Cr Ga Cr Cr Ga Cr Ga Ga, ×1, 14.02, +54.8
Ga Cr Ga Cr Cr Ga Cr Ga, ×1, 14.03, +54.9
Ga Ga Cr Cr Cr Ga Ga Cr, ×1, 13.86, +2.2
Cr Ga Ga Cr Cr Ga Ga Cr, ×1, 13.87, +0.5
Ga Cr Cr Cr Ga Ga Cr Ga, ×1, 14.02, +56.1
Cr Ga Ga Cr Cr Cr Ga Ga, ×1, 14.03, +53.2
Ga Ga Cr Cr Cr Cr Ga Ga, ×1, 14.02, +55.1
Cr Cr Ga Cr Ga Ga Cr Ga, ×1, 14.01, +54.7
Cr Ga Cr Cr Ga Ga Ga Cr, ×1, 13.88, +2.2
Ga Ga Ga Cr Ga Cr Cr Cr, ×1, 13.87, +3.7
Ga Cr Cr Cr Ga Cr Ga Ga, ×1, 14.02, +56.4
Cr Ga Ga Cr Cr Ga Cr Ga, ×1, 14.01, +52.9
Ga Ga Cr Cr Cr Ga Cr Ga, ×1, 14.03, +54.4
Cr Cr Ga Cr Ga Cr Ga Ga, ×1, 14.02, +54.7
Ga Cr Ga Cr Cr Ga Ga Cr, ×1, 13.87, +2.3
Ga Ga Cr Ga Cr Cr Cr Ga, ×1, 14.15, +107.1
Cr Ga Cr Ga Ga Ga Cr Cr, ×1, 14.03, +54.9
Ga Cr Ga Ga Cr Cr Ga Cr, ×1, 14.03, +55.1
Cr Ga Ga Ga Cr Cr Cr Ga, ×1, 14.16, +105.7
Cr Cr Ga Ga Ga Cr Cr Ga, ×1, 14.15, +107.4
Cr Ga Cr Ga Ga Cr Ga Cr, ×1, 14.03, +55.4
Ga Cr Ga Ga Cr Ga Cr Cr, ×1, 14.02, +55.2
Ga Cr Cr Ga Ga Cr Cr Ga, ×1, 14.14, +108.7

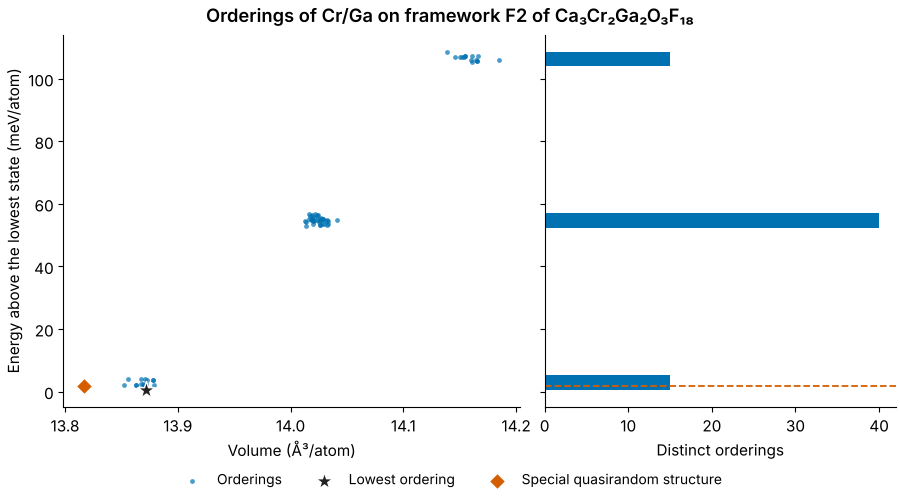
The 70 distinct orderings of Cr/Ga in the 56-atom cell of framework F2 lie from +0.5 to +108.7 meV/atom once relaxed. The special quasirandom structure lies at +1.7. The mean over all arrangements is +54.8.
